# The search for the structures of Cs8Na8LiGaCuAgCl20

The nominal charges in Cs8Na8LiGaCuAgCl20 are Cs +1, Na +1, Li +1, Ga +1, Cu +1, Ag +1 and Cl -1. A search relaxed 36156 starts, in cells of up to 40 atoms, and found 3825 distinct states, numbered from the lowest. These energies come from a learned interatomic potential, not from DFT, and are for static structures at zero pressure. They are in meV per atom above the lowest state. A structure is given by its space group, its conventional cell in Å and degrees, and one atom of each site, with its Wyckoff position and fractional coordinates. Wave vectors and meshes refer to the primitive cell that was calculated, which isn't always the one printed. An atom's neighbours are those within 1.2 times the distance of its nearest, with each distance scaled by the two atoms' covalent radii, and any within the sum of those radii.

## The course of the search

Of the states, 47 lie within 5 meV/atom of the lowest, 375 within 10, 1615 within 25, 3214 within 50 and 3825 within 100. After the first search, 3 more lineages each began from starts of their own, and then all were merged. Before the merger the first search ended at +2.9 meV/atom, and the others at +5.1, 0.0 and +0.6. No start reached the lowest state directly: it came from changing or reordering another. Within 50 meV/atom of it, starts reached 3206 states, 2742 of them only once and 171 twice. By the Chao1 estimate about 21848 more in that range were missed.

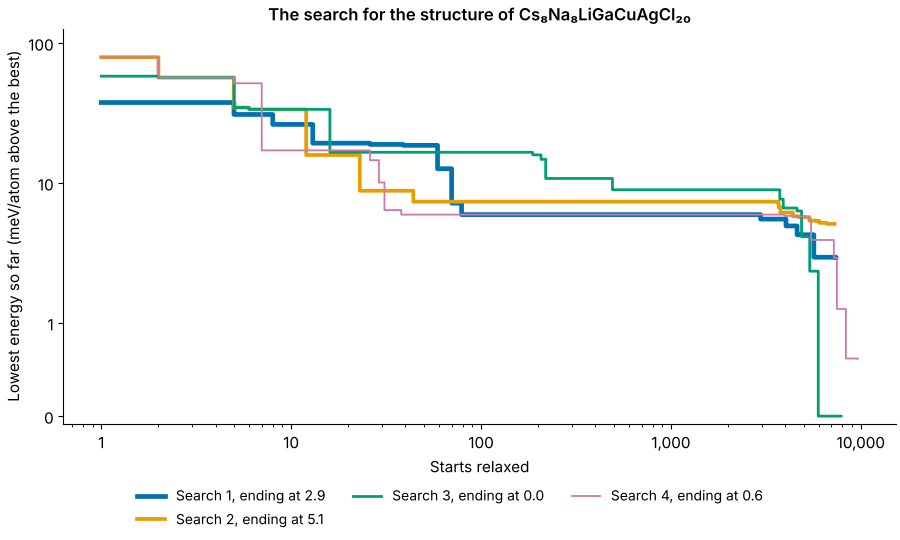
The lowest energy against the number of starts in 4 independent searches, which ended at 2.9, 5.1, 0.0 and 0.6 meV/atom above the lowest state. They were then merged, and 3,960 more starts, not shown, found nothing lower. The energy axis is linear up to 1 meV/atom and logarithmic above.

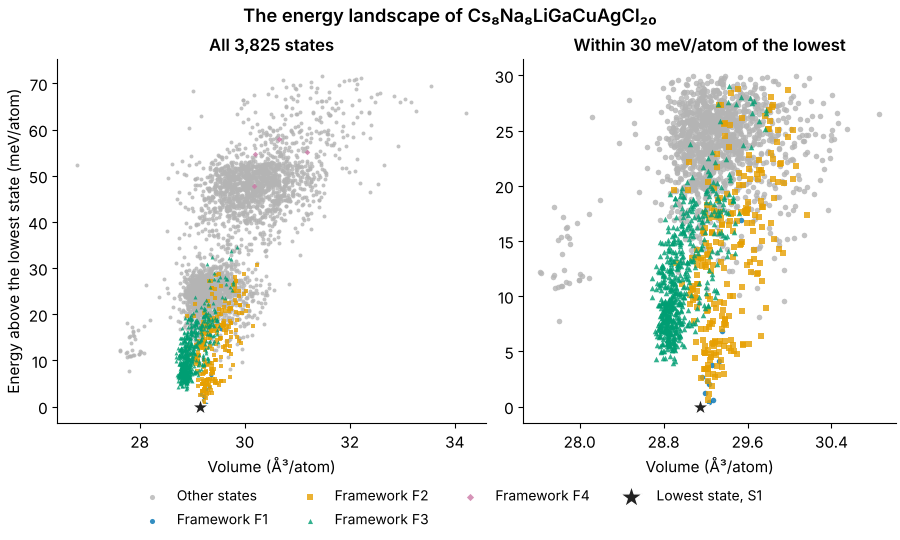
The energy and volume of the 3,825 states that the search relaxed fully, of which 2,149 lie within 30 meV/atom of the lowest. The lowest, S1, has space group P1 and 29.14 Å³/atom. Only the lower starts were followed to the end, so high states are under-counted. A framework's colour marks any state that loosely matches its geometry, in a cell of any size.

## The low-lying structures

S1, with 40 atoms in the cell that was calculated:
P1; a 9.220, b 10.177, c 13.199, α 101.0, β 105.9, γ 91.2
Cs 0.202 0.700 0.352
Cs 0.774 0.319 0.597
Cs 0.783 0.108 0.871
Cs 0.282 0.968 0.100
Cs 0.272 0.246 0.870
Cs 0.703 0.815 0.086
Cs 0.727 0.518 0.316
Cs 0.242 0.489 0.627
Na 0.622 0.727 0.622
Na 0.382 0.061 0.595
Na 0.998 0.100 0.370
Na 0.610 0.950 0.383
Na 0.395 0.275 0.347
Na 0.988 0.898 0.601
Na 0.293 0.565 0.063
Na 0.986 0.674 0.839
Li 0.311 0.848 0.815
Ga 0.010 0.325 0.163
Cu 0.614 0.492 0.861
Ag 0.889 0.471 0.042
Cl 0.489 0.006 0.935
Cl 0.964 0.092 0.145
Cl 0.885 0.852 0.371
Cl 0.311 0.039 0.380
Cl 0.471 0.736 0.231
Cl 0.668 0.180 0.325
Cl 0.309 0.822 0.632
Cl 0.074 0.937 0.828
Cl 0.099 0.155 0.594
Cl 0.679 0.978 0.597
Cl 0.487 0.511 0.475
Cl 0.903 0.637 0.605
Cl 0.956 0.406 0.859
Cl 0.294 0.653 0.885
Cl 0.519 0.298 0.733
Cl 0.683 0.685 0.822
Cl 0.275 0.327 0.148
Cl 0.086 0.363 0.356
Cl 0.041 0.702 0.078
Cl 0.594 0.469 0.026
Cs has 6 to 8 Cl at 3.26–3.89 Å; Na has 5 or 6 Cl at 2.63–3.10 Å; Li has 4 Cl at 2.30–2.41 Å; Ga has 3 Cl at 2.35–2.50 Å; Cu has 3 Cl at 2.24–2.32 Å; Ag has 3 Cl at 2.61–2.66 Å; Ga–Ag contacts of 2.45 Å.
Volume 29.14 Å³/atom. Energy 0.0 meV/atom.
By those neighbours, the Cs polyhedra share corners, edges and faces with one another and form a three-dimensional network; the Na polyhedra share corners and edges with one another and form a three-dimensional network; no two Li share an anion; no two Ga share an anion; no two Cu share an anion; no two Ag share an anion. All the bonds between cations and anions together form a three-dimensional network.

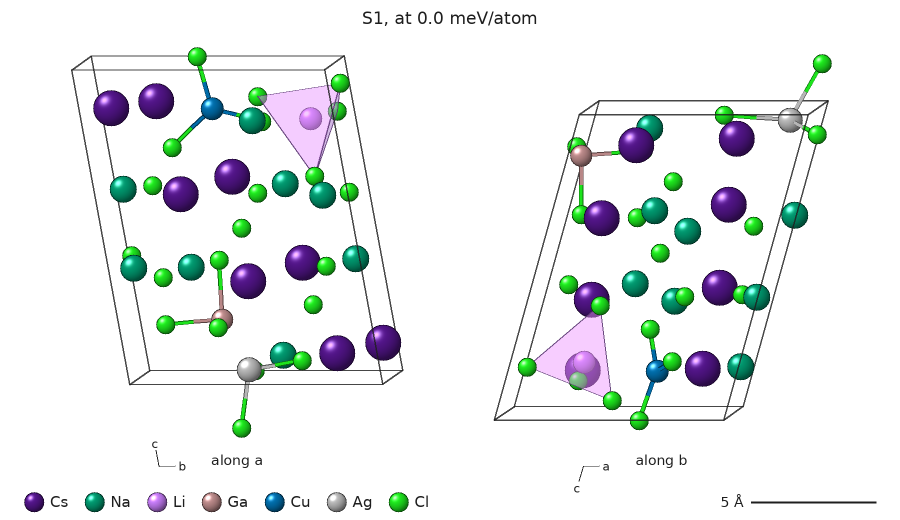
S1, at 0.0 meV/atom, seen along a (left) and along b (right), with its conventional cell outlined. Polyhedra are drawn round Li, and the bonds of Cs and Na are left out.

S2, with 40 atoms in the cell that was calculated:
P1; a 9.201, b 10.094, c 13.253, α 80.1, β 74.9, γ 89.9
Cs 0.793 0.297 0.351
Cs 0.235 0.686 0.599
Cs 0.231 0.904 0.869
Cs 0.732 0.035 0.101
Cs 0.752 0.755 0.866
Cs 0.278 0.174 0.095
Cs 0.261 0.477 0.324
Cs 0.773 0.520 0.613
Na 0.384 0.273 0.622
Na 0.625 0.944 0.591
Na 0.005 0.893 0.370
Na 0.387 0.046 0.384
Na 0.603 0.721 0.344
Na 0.015 0.106 0.603
Na 0.670 0.437 0.069
Na 0.014 0.331 0.839
Li 0.685 0.162 0.816
Ga 0.987 0.664 0.153
Cu 0.103 0.523 0.039
Ag 0.402 0.491 0.848
Cl 0.525 0.999 0.938
Cl 0.041 0.898 0.144
Cl 0.110 0.145 0.375
Cl 0.689 0.957 0.379
Cl 0.520 0.256 0.233
Cl 0.322 0.813 0.333
Cl 0.692 0.185 0.632
Cl 0.925 0.071 0.828
Cl 0.910 0.848 0.592
Cl 0.325 0.024 0.595
Cl 0.512 0.489 0.475
Cl 0.102 0.368 0.608
Cl 0.081 0.594 0.863
Cl 0.703 0.376 0.874
Cl 0.501 0.713 0.729
Cl 0.305 0.269 0.829
Cl 0.714 0.676 0.143
Cl 0.910 0.632 0.348
Cl 0.951 0.320 0.075
Cl 0.363 0.516 0.045
Cs has 7 Cl at 3.26–3.83 Å; Na has 5 or 6 Cl at 2.64–3.02 Å; Li has 4 Cl at 2.31–2.43 Å; Ga has 3 Cl at 2.39–2.55 Å; Cu has 3 Cl at 2.37–2.42 Å; Ag has 3 Cl at 2.49–2.59 Å; Ga–Cu contacts of 2.32 Å.
Volume 29.23 Å³/atom. Energy +0.5 meV/atom.
By those neighbours, the Cs polyhedra share corners, edges and faces with one another and form sheets; the Na polyhedra share corners and edges with one another and form a three-dimensional network; no two Li share an anion; no two Ga share an anion; no two Cu share an anion; no two Ag share an anion. All the bonds between cations and anions together form a three-dimensional network.

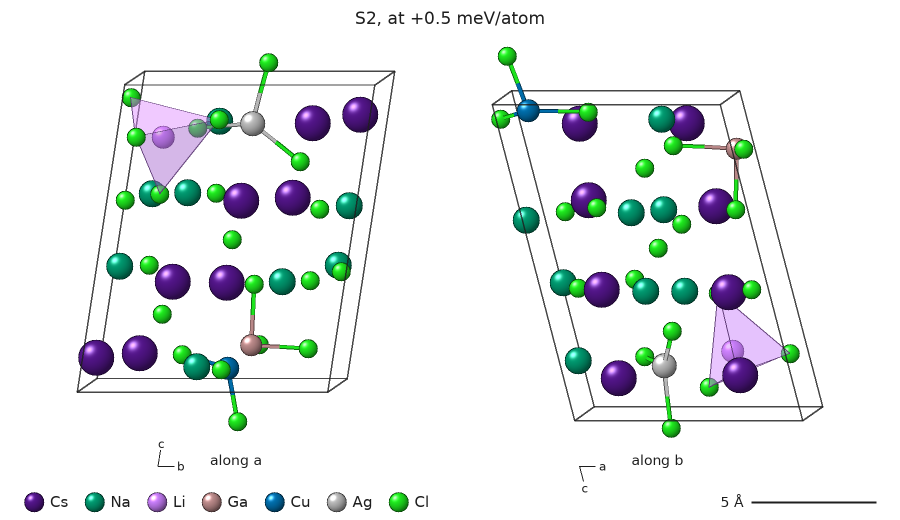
S2, at +0.5 meV/atom, seen along a (left) and along b (right), with its conventional cell outlined. Polyhedra are drawn round Li, and the bonds of Cs and Na are left out.

S3, with 40 atoms in the cell that was calculated:
P1; a 9.211, b 10.086, c 13.293, α 79.6, β 74.8, γ 89.9
Cs 0.749 0.390 0.014
Cs 0.224 0.319 0.749
Cs 0.726 0.675 0.250
Cs 0.225 0.539 0.020
Cs 0.782 0.932 0.500
Cs 0.269 0.808 0.247
Cs 0.754 0.148 0.767
Cs 0.249 0.113 0.471
Na 0.610 0.568 0.743
Na 0.017 0.963 0.989
Na 0.661 0.076 0.223
Na 0.376 0.682 0.536
Na 0.993 0.528 0.522
Na 0.590 0.357 0.493
Na 0.372 0.908 0.772
Na 0.001 0.739 0.756
Li 0.349 0.152 0.008
Ga 0.974 0.301 0.308
Cu 0.093 0.157 0.199
Ag 0.643 0.809 0.973
Cl 0.897 0.479 0.743
Cl 0.090 0.227 0.016
Cl 0.313 0.656 0.747
Cl 0.486 0.339 0.886
Cl 0.717 0.029 0.026
Cl 0.925 0.703 0.982
Cl 0.031 0.533 0.296
Cl 0.324 0.934 0.975
Cl 0.504 0.611 0.109
Cl 0.706 0.314 0.294
Cl 0.944 0.955 0.229
Cl 0.098 0.780 0.527
Cl 0.356 0.148 0.184
Cl 0.509 0.893 0.383
Cl 0.676 0.591 0.530
Cl 0.896 0.268 0.501
Cl 0.090 0.001 0.760
Cl 0.309 0.449 0.484
Cl 0.499 0.123 0.623
Cl 0.681 0.815 0.772
Cs has 6 or 7 Cl at 3.22–3.70 Å; Na has 5 or 6 Cl at 2.63–3.07 Å; Li has 4 Cl at 2.35–2.48 Å; Ga has 3 Cl at 2.37–2.53 Å; Cu has 3 Cl at 2.37–2.41 Å; Ag has 4 Cl at 2.52–2.83 Å; Ga–Cu contacts of 2.31 Å.
Volume 29.27 Å³/atom. Energy +0.6 meV/atom.
By those neighbours, the Cs polyhedra share corners, edges and faces with one another and form sheets; the Na polyhedra share corners and edges with one another and form a three-dimensional network; no two Li share an anion; no two Ga share an anion; no two Cu share an anion; no two Ag share an anion. All the bonds between cations and anions together form a three-dimensional network.

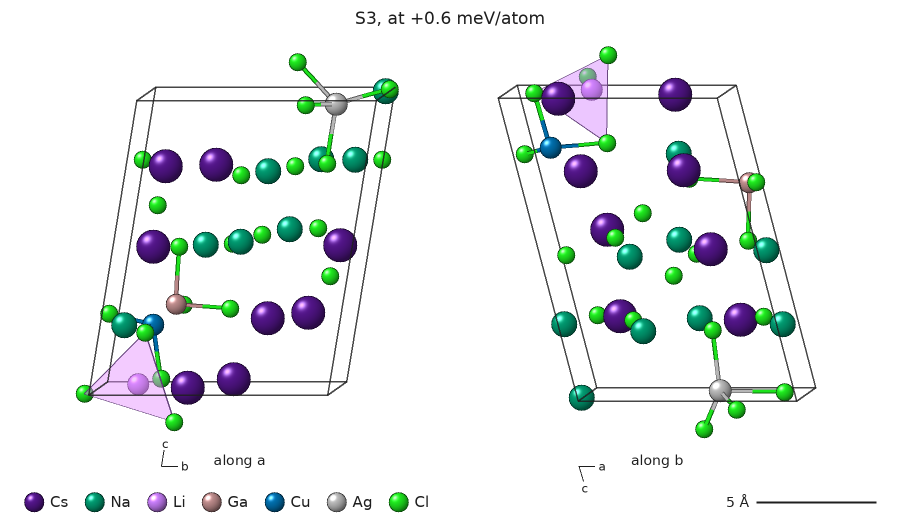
S3, at +0.6 meV/atom, seen along a (left) and along b (right), with its conventional cell outlined. Polyhedra are drawn round Li, and the bonds of Cs and Na are left out.

S4, with 40 atoms in the cell that was calculated:
P1; a 9.200, b 10.073, c 13.311, α 79.7, β 74.7, γ 89.9
Cs 0.748 0.388 0.018
Cs 0.228 0.322 0.747
Cs 0.717 0.661 0.257
Cs 0.216 0.539 0.021
Cs 0.784 0.935 0.496
Cs 0.262 0.801 0.253
Cs 0.761 0.155 0.762
Cs 0.260 0.116 0.467
Na 0.611 0.568 0.744
Na 0.016 0.963 0.990
Na 0.629 0.816 0.973
Na 0.659 0.070 0.222
Na 0.372 0.682 0.538
Na 0.989 0.526 0.523
Na 0.377 0.910 0.770
Na 0.998 0.743 0.755
Li 0.353 0.150 0.009
Ga 0.972 0.294 0.310
Cu 0.087 0.152 0.198
Ag 0.572 0.361 0.498
Cl 0.899 0.481 0.744
Cl 0.094 0.223 0.014
Cl 0.312 0.658 0.748
Cl 0.487 0.340 0.887
Cl 0.720 0.041 0.023
Cl 0.912 0.707 0.982
Cl 0.027 0.527 0.296
Cl 0.334 0.929 0.974
Cl 0.496 0.605 0.112
Cl 0.697 0.303 0.307
Cl 0.942 0.947 0.225
Cl 0.096 0.780 0.527
Cl 0.352 0.140 0.186
Cl 0.509 0.886 0.384
Cl 0.674 0.581 0.532
Cl 0.913 0.261 0.501
Cl 0.096 0.002 0.760
Cl 0.305 0.455 0.480
Cl 0.505 0.130 0.620
Cl 0.682 0.819 0.765
Cs has 6 or 7 Cl at 3.23–3.75 Å; Na has 5 or 6 Cl at 2.62–3.05 Å; Li has 4 Cl at 2.35–2.47 Å; Ga has 3 Cl at 2.37–2.54 Å; Cu has 3 Cl at 2.38–2.41 Å; Ag has 4 Cl at 2.56–2.68 Å; Ga–Cu contacts of 2.31 Å.
Volume 29.23 Å³/atom. Energy +0.6 meV/atom.
By those neighbours, the Cs polyhedra share corners, edges and faces with one another and form sheets; the Na polyhedra share corners and edges with one another and form sheets; no two Li share an anion; no two Ga share an anion; no two Cu share an anion; no two Ag share an anion. All the bonds between cations and anions together form a three-dimensional network.

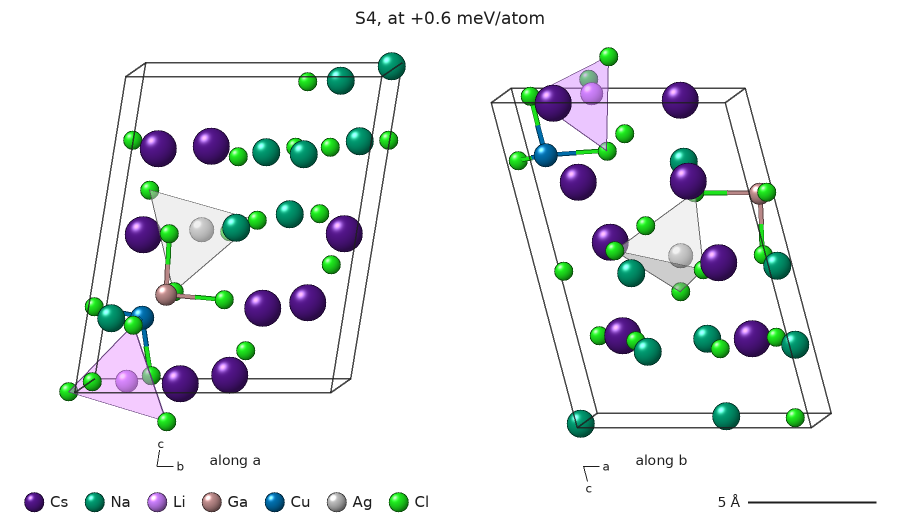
S4, at +0.6 meV/atom, seen along a (left) and along b (right), with its conventional cell outlined. Polyhedra are drawn round Li and Ag, and the bonds of Cs and Na are left out.

S5, with 40 atoms in the cell that was calculated:
P1; a 9.189, b 10.074, c 13.308, α 79.6, β 75.0, γ 89.6
Cs 0.746 0.400 0.021
Cs 0.229 0.322 0.753
Cs 0.712 0.663 0.261
Cs 0.212 0.535 0.025
Cs 0.780 0.937 0.496
Cs 0.252 0.806 0.255
Cs 0.765 0.161 0.759
Cs 0.257 0.119 0.471
Na 0.609 0.570 0.748
Na 0.014 0.971 0.992
Na 0.625 0.816 0.974
Na 0.652 0.076 0.226
Na 0.368 0.684 0.541
Na 0.988 0.527 0.525
Na 0.376 0.912 0.773
Na 0.997 0.746 0.758
Li 0.431 0.129 0.014
Ga 0.968 0.297 0.309
Cu 0.082 0.162 0.189
Ag 0.568 0.363 0.501
Cl 0.899 0.485 0.747
Cl 0.070 0.231 0.014
Cl 0.311 0.660 0.751
Cl 0.488 0.339 0.891
Cl 0.690 0.051 0.024
Cl 0.908 0.718 0.986
Cl 0.024 0.530 0.299
Cl 0.332 0.932 0.976
Cl 0.489 0.611 0.116
Cl 0.690 0.306 0.309
Cl 0.931 0.954 0.223
Cl 0.092 0.783 0.530
Cl 0.343 0.146 0.191
Cl 0.504 0.888 0.385
Cl 0.671 0.582 0.535
Cl 0.911 0.263 0.499
Cl 0.094 0.005 0.763
Cl 0.300 0.456 0.485
Cl 0.504 0.131 0.622
Cl 0.681 0.822 0.766
Cs has 6 or 7 Cl at 3.24–3.75 Å; Na has 5 or 6 Cl at 2.61–3.05 Å; Li has 4 Cl at 2.32–2.53 Å; Ga has 3 Cl at 2.38–2.56 Å; Cu has 3 Cl at 2.35–2.42 Å; Ag has 4 Cl at 2.56–2.68 Å; Ga–Cu contacts of 2.32 Å.
Volume 29.23 Å³/atom. Energy +1.2 meV/atom.
By those neighbours, the Cs polyhedra share corners, edges and faces with one another and form sheets; the Na polyhedra share corners and edges with one another and form sheets; no two Li share an anion; no two Ga share an anion; no two Cu share an anion; no two Ag share an anion. All the bonds between cations and anions together form a three-dimensional network.

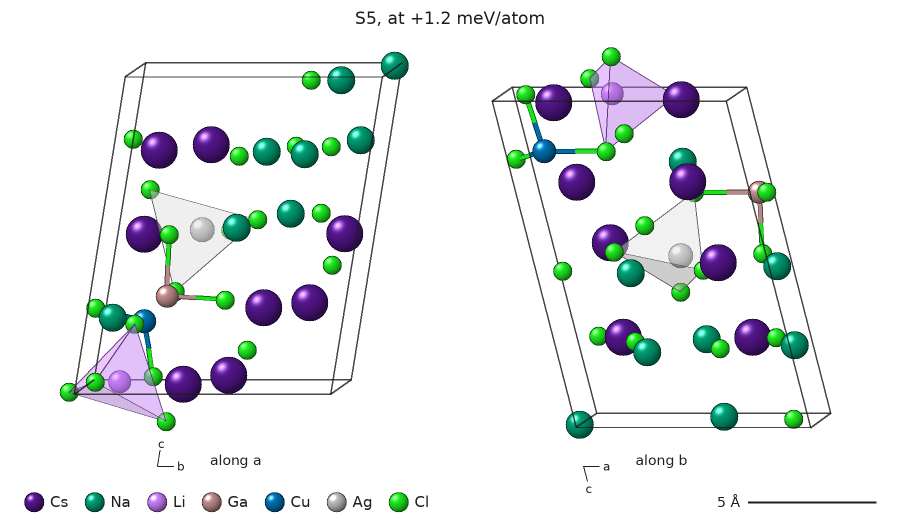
S5, at +1.2 meV/atom, seen along a (left) and along b (right), with its conventional cell outlined. Polyhedra are drawn round Li and Ag, and the bonds of Cs and Na are left out.

S6, with 40 atoms in the cell that was calculated:
P1; a 9.195, b 10.070, c 13.312, α 79.5, β 74.7, γ 89.7
Cs 0.759 0.388 0.020
Cs 0.239 0.333 0.745
Cs 0.704 0.651 0.265
Cs 0.220 0.544 0.009
Cs 0.783 0.938 0.493
Cs 0.254 0.788 0.257
Cs 0.776 0.166 0.758
Cs 0.271 0.123 0.475
Na 0.626 0.583 0.732
Na 0.397 0.133 0.007
Na 0.012 0.960 0.991
Na 0.624 0.804 0.974
Na 0.637 0.058 0.231
Na 0.002 0.526 0.522
Na 0.384 0.912 0.765
Na 0.002 0.752 0.753
Li 0.335 0.698 0.536
Ga 0.967 0.287 0.307
Cu 0.078 0.143 0.195
Ag 0.582 0.372 0.503
Cl 0.913 0.489 0.745
Cl 0.101 0.217 0.011
Cl 0.328 0.672 0.720
Cl 0.505 0.363 0.876
Cl 0.691 0.042 0.024
Cl 0.907 0.711 0.981
Cl 0.025 0.520 0.285
Cl 0.322 0.892 0.976
Cl 0.492 0.592 0.115
Cl 0.684 0.290 0.316
Cl 0.928 0.941 0.221
Cl 0.096 0.787 0.528
Cl 0.335 0.124 0.211
Cl 0.494 0.868 0.400
Cl 0.709 0.582 0.525
Cl 0.928 0.262 0.497
Cl 0.103 0.009 0.761
Cl 0.321 0.486 0.481
Cl 0.514 0.140 0.624
Cl 0.689 0.830 0.763
Cs has 7 or 8 Cl at 3.25–4.03 Å (uncounted ones from 4.01); Na has 5 or 6 Cl at 2.61–3.12 Å; Li has 4 Cl at 2.39–2.42 Å; Ga has 3 Cl at 2.36–2.58 Å; Cu has 3 Cl at 2.38–2.43 Å; Ag has 4 Cl at 2.52–2.72 Å; Ga–Cu contacts of 2.31 Å.
Volume 29.20 Å³/atom. Energy +1.3 meV/atom.
By those neighbours, the Cs polyhedra share corners, edges and faces with one another and form a three-dimensional network; the Na polyhedra share corners and edges with one another and form sheets; no two Li share an anion; no two Ga share an anion; no two Cu share an anion; no two Ag share an anion. All the bonds between cations and anions together form a three-dimensional network.

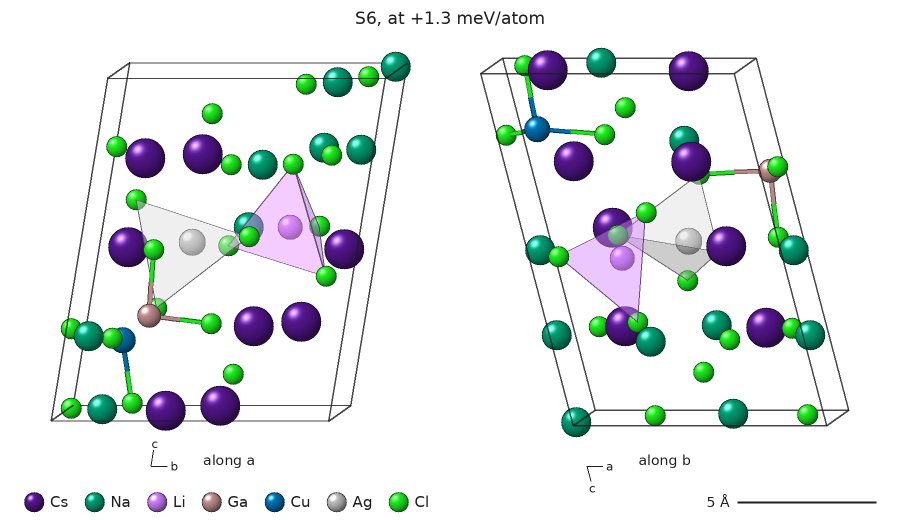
S6, at +1.3 meV/atom, seen along a (left) and along b (right), with its conventional cell outlined. Polyhedra are drawn round Li and Ag, and the bonds of Cs and Na are left out.

S7, with 40 atoms in the cell that was calculated:
P1; a 9.210, b 10.077, c 13.253, α 80.1, β 75.2, γ 89.6
Cs 0.747 0.393 0.022
Cs 0.224 0.329 0.752
Cs 0.705 0.663 0.262
Cs 0.213 0.544 0.024
Cs 0.772 0.936 0.504
Cs 0.251 0.801 0.255
Cs 0.762 0.165 0.764
Cs 0.247 0.113 0.482
Na 0.608 0.582 0.750
Na 0.385 0.126 0.010
Na 0.996 0.966 0.996
Na 0.636 0.070 0.228
Na 0.363 0.682 0.541
Na 0.981 0.527 0.526
Na 0.367 0.911 0.780
Na 0.997 0.748 0.759
Li 0.661 0.801 0.972
Ga 0.959 0.297 0.312
Cu 0.074 0.155 0.198
Ag 0.563 0.361 0.505
Cl 0.896 0.489 0.748
Cl 0.083 0.225 0.016
Cl 0.307 0.664 0.750
Cl 0.491 0.356 0.884
Cl 0.678 0.022 0.026
Cl 0.903 0.712 0.984
Cl 0.016 0.530 0.301
Cl 0.284 0.896 0.987
Cl 0.509 0.633 0.093
Cl 0.681 0.306 0.311
Cl 0.922 0.954 0.229
Cl 0.085 0.782 0.531
Cl 0.331 0.140 0.211
Cl 0.497 0.886 0.391
Cl 0.665 0.582 0.538
Cl 0.903 0.264 0.503
Cl 0.088 0.009 0.763
Cl 0.296 0.454 0.484
Cl 0.498 0.132 0.630
Cl 0.673 0.828 0.786
Cs has 7 Cl at 3.26–3.78 Å; Na has 5 or 6 Cl at 2.61–3.03 Å; Li has 4 Cl at 2.32–2.47 Å; Ga has 3 Cl at 2.39–2.56 Å; Cu has 3 Cl at 2.37–2.42 Å; Ag has 4 Cl at 2.58–2.69 Å; Ga–Cu contacts of 2.31 Å.
Volume 29.26 Å³/atom. Energy +1.8 meV/atom.
By those neighbours, the Cs polyhedra share corners, edges and faces with one another and form sheets; the Na polyhedra share corners and edges with one another and form a three-dimensional network; no two Li share an anion; no two Ga share an anion; no two Cu share an anion; no two Ag share an anion. All the bonds between cations and anions together form a three-dimensional network.

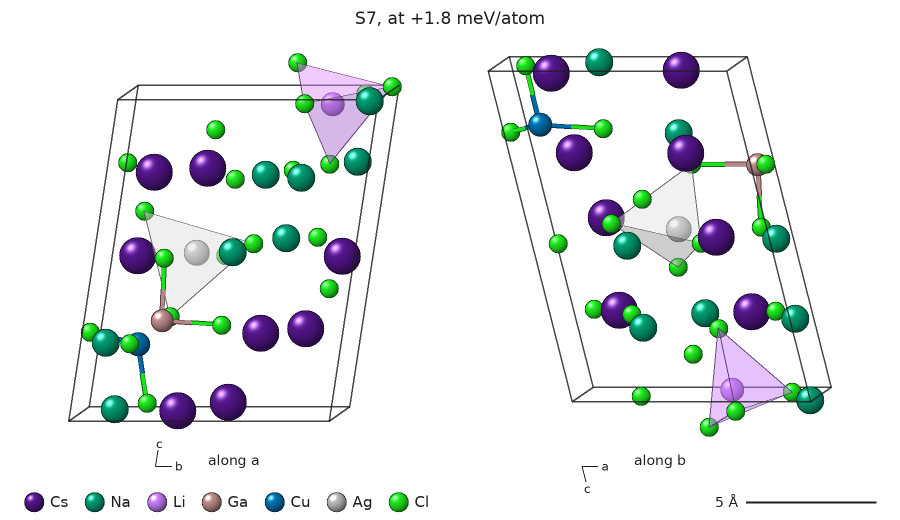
S7, at +1.8 meV/atom, seen along a (left) and along b (right), with its conventional cell outlined. Polyhedra are drawn round Li and Ag, and the bonds of Cs and Na are left out.

S8, with 40 atoms in the cell that was calculated:
P1; a 9.238, b 10.095, c 13.226, α 100.9, β 104.8, γ 90.2
Cs 0.208 0.700 0.349
Cs 0.763 0.318 0.598
Cs 0.774 0.106 0.869
Cs 0.283 0.966 0.101
Cs 0.262 0.230 0.868
Cs 0.724 0.817 0.093
Cs 0.733 0.517 0.318
Cs 0.222 0.481 0.612
Na 0.617 0.724 0.628
Na 0.379 0.064 0.597
Na 0.998 0.100 0.371
Na 0.614 0.949 0.386
Na 0.399 0.275 0.345
Na 0.985 0.893 0.603
Na 0.322 0.561 0.065
Na 0.985 0.664 0.837
Li 0.545 0.518 0.856
Ga 0.015 0.324 0.159
Cu 0.312 0.838 0.811
Ag 0.891 0.466 0.035
Cl 0.488 0.989 0.934
Cl 0.967 0.091 0.145
Cl 0.890 0.850 0.373
Cl 0.314 0.041 0.382
Cl 0.481 0.740 0.231
Cl 0.675 0.179 0.329
Cl 0.306 0.817 0.630
Cl 0.072 0.925 0.831
Cl 0.091 0.150 0.593
Cl 0.674 0.976 0.598
Cl 0.485 0.512 0.473
Cl 0.896 0.634 0.603
Cl 0.952 0.396 0.853
Cl 0.306 0.625 0.870
Cl 0.502 0.304 0.734
Cl 0.689 0.686 0.827
Cl 0.282 0.323 0.147
Cl 0.087 0.362 0.350
Cl 0.059 0.691 0.073
Cl 0.604 0.471 0.028
Cs has 6 or 7 Cl at 3.26–3.86 Å; Na has 5 or 6 Cl at 2.64–3.03 Å; Li has 4 Cl at 2.30–2.50 Å; Ga has 3 Cl at 2.36–2.51 Å; Cu has 4 Cl at 2.31–2.44 Å; Ag has 3 Cl at 2.59–2.64 Å; Ga–Ag contacts of 2.45 Å.
Volume 29.23 Å³/atom. Energy +2.1 meV/atom.
By those neighbours, the Cs polyhedra share corners, edges and faces with one another and form a three-dimensional network; the Na polyhedra share corners and edges with one another and form a three-dimensional network; no two Li share an anion; no two Ga share an anion; no two Cu share an anion; no two Ag share an anion. All the bonds between cations and anions together form a three-dimensional network.

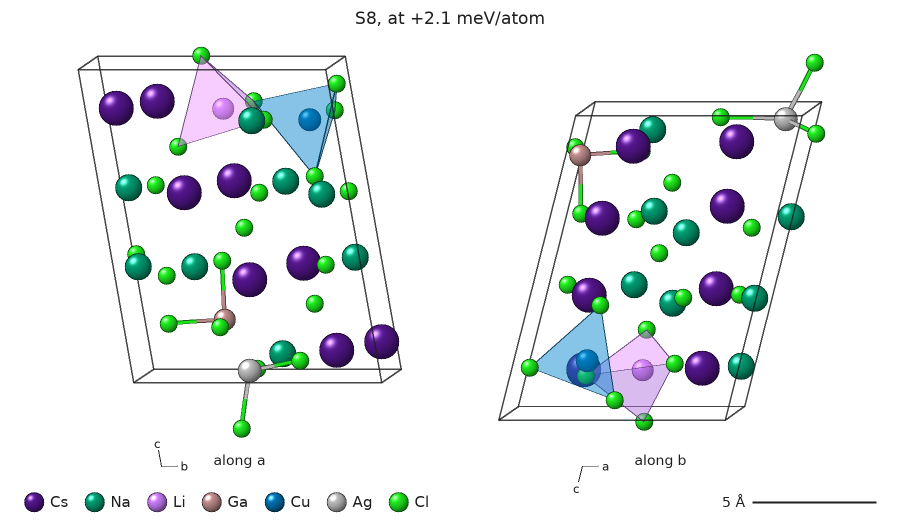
S8, at +2.1 meV/atom, seen along a (left) and along b (right), with its conventional cell outlined. Polyhedra are drawn round Li and Cu, and the bonds of Cs and Na are left out.

S9, with 40 atoms in the cell that was calculated:
P1; a 9.200, b 10.080, c 13.312, α 79.4, β 74.7, γ 89.7
Cs 0.749 0.387 0.019
Cs 0.226 0.322 0.749
Cs 0.715 0.664 0.259
Cs 0.219 0.539 0.020
Cs 0.776 0.932 0.500
Cs 0.260 0.796 0.258
Cs 0.758 0.152 0.766
Cs 0.251 0.112 0.474
Na 0.613 0.569 0.742
Na 0.015 0.961 0.992
Na 0.628 0.813 0.976
Na 0.655 0.068 0.225
Na 0.991 0.527 0.524
Na 0.593 0.359 0.495
Na 0.375 0.909 0.770
Na 0.996 0.742 0.757
Li 0.354 0.148 0.010
Ga 0.972 0.292 0.309
Cu 0.090 0.147 0.200
Ag 0.364 0.682 0.539
Cl 0.900 0.479 0.746
Cl 0.095 0.221 0.017
Cl 0.314 0.658 0.744
Cl 0.487 0.340 0.887
Cl 0.719 0.037 0.026
Cl 0.912 0.706 0.984
Cl 0.027 0.525 0.294
Cl 0.333 0.927 0.976
Cl 0.494 0.601 0.115
Cl 0.701 0.302 0.300
Cl 0.940 0.946 0.229
Cl 0.090 0.783 0.530
Cl 0.352 0.135 0.189
Cl 0.502 0.883 0.390
Cl 0.688 0.588 0.531
Cl 0.901 0.264 0.502
Cl 0.093 0.001 0.763
Cl 0.313 0.457 0.483
Cl 0.499 0.127 0.625
Cl 0.681 0.816 0.769
Cs has 6 or 7 Cl at 3.23–3.69 Å; Na has 5 or 6 Cl at 2.62–3.02 Å; Li has 4 Cl at 2.36–2.47 Å; Ga has 3 Cl at 2.37–2.54 Å; Cu has 3 Cl at 2.37–2.41 Å; Ag has 5 Cl at 2.60–3.10 Å; Ga–Cu contacts of 2.31 Å.
Volume 29.23 Å³/atom. Energy +2.3 meV/atom.
By those neighbours, the Cs polyhedra share corners, edges and faces with one another and form sheets; the Na polyhedra share corners and edges with one another and form a three-dimensional network; no two Li share an anion; no two Ga share an anion; no two Cu share an anion; no two Ag share an anion. All the bonds between cations and anions together form a three-dimensional network.

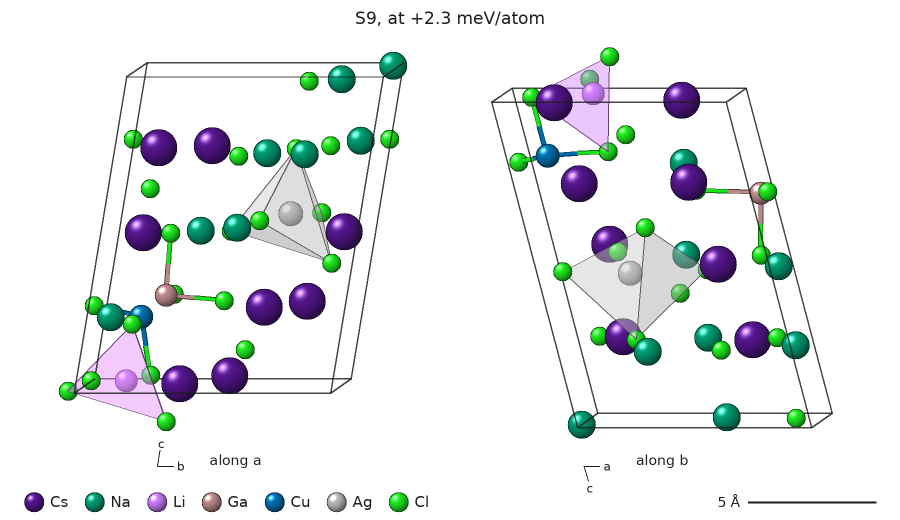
S9, at +2.3 meV/atom, seen along a (left) and along b (right), with its conventional cell outlined. Polyhedra are drawn round Li and Ag, and the bonds of Cs and Na are left out.

S10, with 40 atoms in the cell that was calculated:
P1; a 9.212, b 10.158, c 13.224, α 101.2, β 105.1, γ 91.1
Cs 0.206 0.698 0.353
Cs 0.772 0.314 0.591
Cs 0.771 0.101 0.869
Cs 0.279 0.961 0.098
Cs 0.257 0.249 0.866
Cs 0.704 0.819 0.084
Cs 0.732 0.516 0.314
Cs 0.246 0.492 0.628
Na 0.626 0.725 0.622
Na 0.382 0.061 0.594
Na 0.003 0.096 0.371
Na 0.614 0.948 0.382
Na 0.400 0.272 0.346
Na 0.989 0.895 0.602
Na 0.308 0.566 0.066
Na 0.978 0.677 0.836
Li 0.654 0.477 0.851
Ga 0.020 0.321 0.169
Cu 0.308 0.846 0.813
Ag 0.892 0.472 0.060
Cl 0.478 0.009 0.935
Cl 0.968 0.090 0.146
Cl 0.888 0.849 0.371
Cl 0.314 0.036 0.380
Cl 0.477 0.736 0.231
Cl 0.672 0.176 0.323
Cl 0.307 0.822 0.633
Cl 0.066 0.939 0.828
Cl 0.097 0.154 0.593
Cl 0.679 0.975 0.595
Cl 0.490 0.510 0.472
Cl 0.905 0.633 0.603
Cl 0.917 0.409 0.858
Cl 0.282 0.650 0.882
Cl 0.512 0.293 0.728
Cl 0.679 0.691 0.820
Cl 0.280 0.322 0.148
Cl 0.095 0.357 0.359
Cl 0.045 0.697 0.081
Cl 0.601 0.476 0.018
Cs has 6 to 8 Cl at 3.22–3.84 Å; Na has 5 or 6 Cl at 2.62–3.15 Å; Li has 4 Cl at 2.31–2.51 Å; Ga has 3 Cl at 2.33–2.48 Å; Cu has 4 Cl at 2.31–2.48 Å; Ag has 3 Cl at 2.58–2.68 Å; Ga–Ag contacts of 2.42 Å.
Volume 29.22 Å³/atom. Energy +2.3 meV/atom.
By those neighbours, the Cs polyhedra share corners, edges and faces with one another and form a three-dimensional network; the Na polyhedra share corners and edges with one another and form a three-dimensional network; no two Li share an anion; no two Ga share an anion; no two Cu share an anion; no two Ag share an anion. All the bonds between cations and anions together form a three-dimensional network.

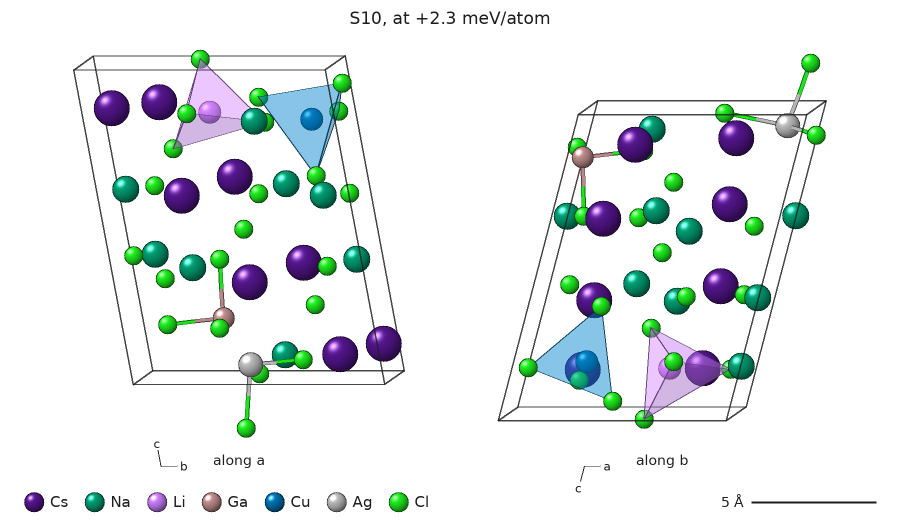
S10, at +2.3 meV/atom, seen along a (left) and along b (right), with its conventional cell outlined. Polyhedra are drawn round Li and Cu, and the bonds of Cs and Na are left out.

S11, with 40 atoms in the cell that was calculated:
P1; a 9.190, b 10.077, c 13.319, α 79.3, β 74.5, γ 89.8
Cs 0.749 0.342 0.371
Cs 0.233 0.284 0.100
Cs 0.222 0.498 0.362
Cs 0.770 0.115 0.114
Cs 0.785 0.894 0.846
Cs 0.261 0.753 0.606
Cs 0.264 0.079 0.825
Cs 0.713 0.617 0.610
Na 0.383 0.868 0.115
Na 0.649 0.018 0.581
Na 0.005 0.487 0.873
Na 0.629 0.762 0.325
Na 0.002 0.703 0.106
Na 0.626 0.538 0.082
Na 0.012 0.919 0.343
Na 0.602 0.326 0.847
Li 0.342 0.653 0.887
Ga 0.976 0.248 0.656
Cu 0.089 0.104 0.544
Ag 0.395 0.090 0.352
Cl 0.509 0.092 0.976
Cl 0.032 0.482 0.636
Cl 0.102 0.744 0.880
Cl 0.703 0.991 0.379
Cl 0.499 0.312 0.228
Cl 0.326 0.440 0.835
Cl 0.697 0.253 0.656
Cl 0.915 0.224 0.849
Cl 0.939 0.902 0.575
Cl 0.328 0.625 0.073
Cl 0.492 0.553 0.467
Cl 0.099 0.962 0.113
Cl 0.088 0.180 0.364
Cl 0.714 0.551 0.874
Cl 0.498 0.830 0.750
Cl 0.325 0.857 0.326
Cl 0.688 0.782 0.116
Cl 0.912 0.664 0.333
Cl 0.908 0.441 0.096
Cl 0.350 0.092 0.553
Cs has 7 Cl at 3.25–3.72 Å; Na has 5 or 6 Cl at 2.62–3.11 Å; Li has 4 Cl at 2.40–2.45 Å; Ga has 3 Cl at 2.36–2.57 Å; Cu has 3 Cl at 2.38–2.43 Å; Ag has 4 Cl at 2.54–2.94 Å; Ga–Cu contacts of 2.31 Å.
Volume 29.16 Å³/atom. Energy +2.5 meV/atom.
By those neighbours, the Cs polyhedra share corners, edges and faces with one another and form sheets; the Na polyhedra share corners and edges with one another and form a three-dimensional network; no two Li share an anion; no two Ga share an anion; no two Cu share an anion; no two Ag share an anion. All the bonds between cations and anions together form a three-dimensional network.

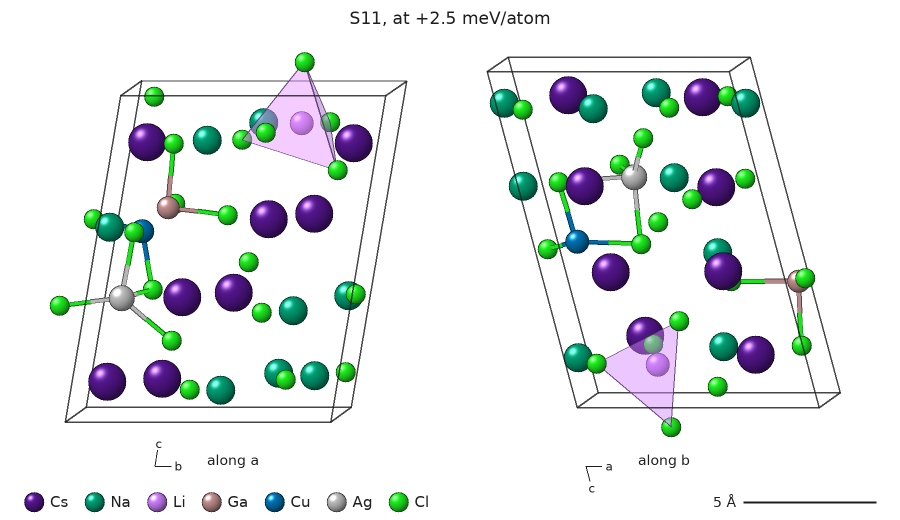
S11, at +2.5 meV/atom, seen along a (left) and along b (right), with its conventional cell outlined. Polyhedra are drawn round Li, and the bonds of Cs and Na are left out.

S12, with 40 atoms in the cell that was calculated:
P1; a 9.217, b 10.153, c 13.205, α 100.9, β 105.5, γ 90.5
Cs 0.202 0.696 0.351
Cs 0.768 0.313 0.596
Cs 0.778 0.116 0.872
Cs 0.276 0.961 0.094
Cs 0.262 0.234 0.868
Cs 0.713 0.815 0.095
Cs 0.727 0.514 0.318
Cs 0.228 0.481 0.621
Na 0.616 0.723 0.618
Na 0.379 0.057 0.595
Na 0.996 0.095 0.371
Na 0.610 0.946 0.384
Na 0.394 0.269 0.345
Na 0.989 0.895 0.610
Na 0.303 0.561 0.063
Na 0.982 0.678 0.838
Li 0.397 0.807 0.817
Ga 0.010 0.321 0.162
Cu 0.595 0.493 0.859
Ag 0.889 0.467 0.039
Cl 0.494 0.999 0.938
Cl 0.964 0.090 0.146
Cl 0.886 0.847 0.376
Cl 0.309 0.035 0.380
Cl 0.473 0.734 0.231
Cl 0.671 0.175 0.326
Cl 0.316 0.813 0.632
Cl 0.060 0.937 0.832
Cl 0.096 0.149 0.593
Cl 0.674 0.976 0.598
Cl 0.483 0.504 0.473
Cl 0.895 0.633 0.606
Cl 0.948 0.409 0.854
Cl 0.291 0.641 0.880
Cl 0.509 0.298 0.732
Cl 0.658 0.690 0.821
Cl 0.275 0.322 0.147
Cl 0.083 0.359 0.353
Cl 0.044 0.696 0.077
Cl 0.595 0.466 0.027
Cs has 6 to 8 Cl at 3.25–3.91 Å; Na has 5 or 6 Cl at 2.63–3.08 Å; Li has 4 Cl at 2.28–2.68 Å; Ga has 3 Cl at 2.34–2.50 Å; Cu has 3 Cl at 2.26–2.31 Å; Ag has 3 Cl at 2.60–2.67 Å; Ga–Ag contacts of 2.45 Å.
Volume 29.17 Å³/atom. Energy +2.7 meV/atom.
By those neighbours, the Cs polyhedra share corners, edges and faces with one another and form a three-dimensional network; the Na polyhedra share corners and edges with one another and form a three-dimensional network; no two Li share an anion; no two Ga share an anion; no two Cu share an anion; no two Ag share an anion. All the bonds between cations and anions together form a three-dimensional network.

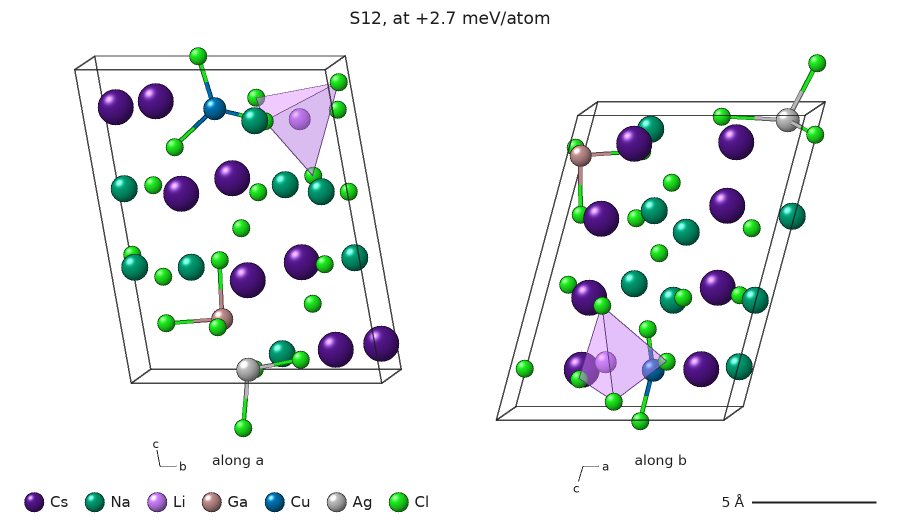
S12, at +2.7 meV/atom, seen along a (left) and along b (right), with its conventional cell outlined. Polyhedra are drawn round Li, and the bonds of Cs and Na are left out.

S13, with 40 atoms in the cell that was calculated:
P1; a 9.221, b 10.088, c 13.242, α 79.9, β 75.2, γ 89.6
Cs 0.757 0.390 0.015
Cs 0.232 0.328 0.747
Cs 0.714 0.664 0.257
Cs 0.225 0.543 0.016
Cs 0.773 0.930 0.502
Cs 0.260 0.795 0.252
Cs 0.769 0.159 0.760
Cs 0.248 0.108 0.480
Na 0.621 0.580 0.741
Na 0.395 0.123 0.005
Na 0.006 0.963 0.991
Na 0.644 0.065 0.224
Na 0.993 0.527 0.520
Na 0.594 0.357 0.495
Na 0.375 0.909 0.773
Na 0.004 0.745 0.753
Li 0.671 0.797 0.968
Ga 0.969 0.293 0.304
Cu 0.086 0.148 0.194
Ag 0.364 0.682 0.535
Cl 0.908 0.485 0.743
Cl 0.093 0.222 0.012
Cl 0.320 0.663 0.738
Cl 0.500 0.354 0.877
Cl 0.687 0.017 0.023
Cl 0.913 0.708 0.978
Cl 0.027 0.526 0.292
Cl 0.293 0.893 0.982
Cl 0.518 0.628 0.089
Cl 0.695 0.304 0.297
Cl 0.930 0.950 0.225
Cl 0.089 0.783 0.526
Cl 0.342 0.134 0.207
Cl 0.501 0.881 0.390
Cl 0.690 0.588 0.530
Cl 0.901 0.264 0.498
Cl 0.094 0.006 0.759
Cl 0.315 0.456 0.479
Cl 0.502 0.127 0.628
Cl 0.682 0.823 0.782
Cs has 7 Cl at 3.26–3.80 Å; Na has 5 or 6 Cl at 2.61–3.01 Å; Li has 4 Cl at 2.32–2.47 Å; Ga has 3 Cl at 2.38–2.56 Å; Cu has 3 Cl at 2.38–2.41 Å; Ag has 4 Cl at 2.59–2.75 Å; Ga–Cu contacts of 2.31 Å.
Volume 29.29 Å³/atom. Energy +2.7 meV/atom.
By those neighbours, the Cs polyhedra share corners, edges and faces with one another and form sheets; the Na polyhedra share corners and edges with one another and form a three-dimensional network; no two Li share an anion; no two Ga share an anion; no two Cu share an anion; no two Ag share an anion. All the bonds between cations and anions together form a three-dimensional network.

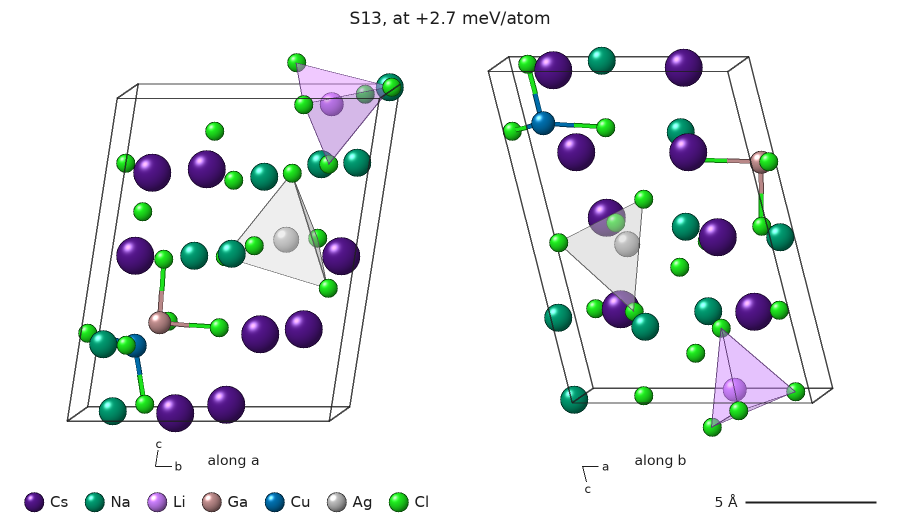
S13, at +2.7 meV/atom, seen along a (left) and along b (right), with its conventional cell outlined. Polyhedra are drawn round Li and Ag, and the bonds of Cs and Na are left out.

S14, with 40 atoms in the cell that was calculated:
P1; a 9.219, b 10.063, c 13.336, α 79.8, β 74.6, γ 89.9
Cs 0.752 0.385 0.019
Cs 0.228 0.315 0.754
Cs 0.725 0.663 0.257
Cs 0.223 0.539 0.023
Cs 0.782 0.922 0.504
Cs 0.266 0.797 0.255
Cs 0.750 0.144 0.769
Cs 0.249 0.105 0.476
Na 0.617 0.566 0.747
Na 0.018 0.960 0.992
Na 0.636 0.810 0.974
Na 0.664 0.067 0.226
Na 0.378 0.677 0.541
Na 0.995 0.518 0.527
Na 0.590 0.347 0.498
Na 0.001 0.736 0.759
Li 0.355 0.149 0.011
Ga 0.975 0.290 0.312
Cu 0.095 0.147 0.203
Ag 0.359 0.910 0.773
Cl 0.903 0.471 0.747
Cl 0.097 0.220 0.020
Cl 0.318 0.661 0.752
Cl 0.488 0.339 0.890
Cl 0.723 0.035 0.027
Cl 0.919 0.703 0.986
Cl 0.031 0.523 0.301
Cl 0.341 0.929 0.969
Cl 0.501 0.602 0.115
Cl 0.706 0.304 0.299
Cl 0.946 0.944 0.230
Cl 0.101 0.772 0.530
Cl 0.356 0.135 0.188
Cl 0.510 0.885 0.386
Cl 0.676 0.581 0.536
Cl 0.896 0.258 0.504
Cl 0.085 0.002 0.764
Cl 0.311 0.442 0.490
Cl 0.496 0.111 0.627
Cl 0.702 0.809 0.769
Cs has 6 or 7 Cl at 3.23–3.69 Å; Na has 5 or 6 Cl at 2.61–3.06 Å; Li has 4 Cl at 2.35–2.46 Å; Ga has 3 Cl at 2.37–2.53 Å; Cu has 3 Cl at 2.37–2.42 Å; Ag has 4 Cl at 2.60–2.72 Å; Ga–Cu contacts of 2.30 Å.
Volume 29.32 Å³/atom. Energy +2.9 meV/atom.
By those neighbours, the Cs polyhedra share corners, edges and faces with one another and form sheets; the Na polyhedra share corners and edges with one another and form a three-dimensional network; no two Li share an anion; no two Ga share an anion; no two Cu share an anion; no two Ag share an anion. All the bonds between cations and anions together form a three-dimensional network.

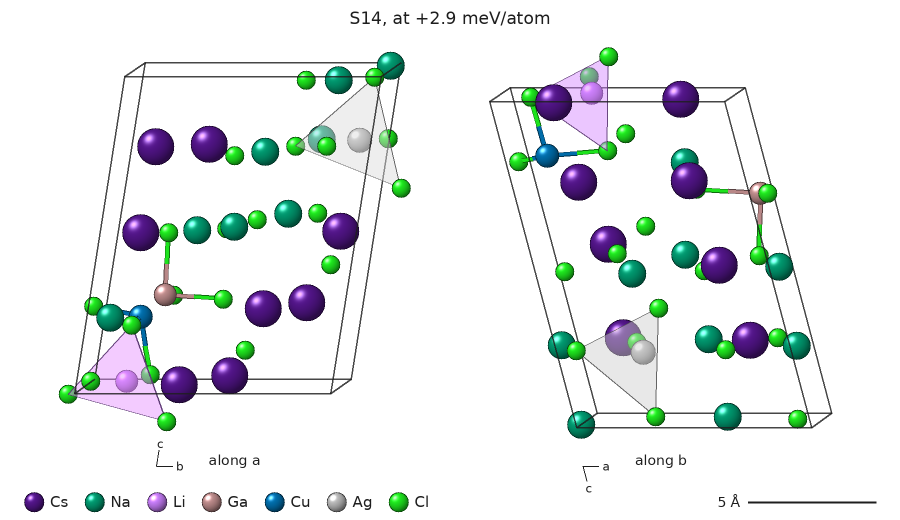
S14, at +2.9 meV/atom, seen along a (left) and along b (right), with its conventional cell outlined. Polyhedra are drawn round Li and Ag, and the bonds of Cs and Na are left out.

S15, with 40 atoms in the cell that was calculated:
P1; a 9.224, b 10.075, c 13.398, α 101.2, β 105.3, γ 91.0
Cs 0.250 0.618 0.022
Cs 0.754 0.658 0.733
Cs 0.334 0.369 0.282
Cs 0.786 0.461 0.005
Cs 0.217 0.056 0.489
Cs 0.745 0.212 0.257
Cs 0.211 0.835 0.764
Cs 0.712 0.853 0.461
Na 0.373 0.414 0.735
Na 0.605 0.871 0.002
Na 0.990 0.048 0.992
Na 0.376 0.202 0.973
Na 0.350 0.952 0.227
Na 0.998 0.463 0.523
Na 0.614 0.085 0.765
Na 0.996 0.243 0.751
Li 0.677 0.292 0.535
Ga 0.042 0.703 0.312
Cu 0.360 0.650 0.552
Ag 0.919 0.854 0.200
Cl 0.087 0.506 0.744
Cl 0.899 0.787 0.997
Cl 0.670 0.322 0.716
Cl 0.494 0.641 0.871
Cl 0.304 0.967 0.022
Cl 0.095 0.295 0.974
Cl 0.996 0.471 0.283
Cl 0.680 0.114 0.975
Cl 0.517 0.415 0.113
Cl 0.312 0.721 0.324
Cl 0.080 0.081 0.222
Cl 0.910 0.199 0.527
Cl 0.633 0.872 0.202
Cl 0.508 0.126 0.403
Cl 0.300 0.436 0.532
Cl 0.070 0.732 0.501
Cl 0.886 0.987 0.755
Cl 0.697 0.494 0.473
Cl 0.474 0.851 0.620
Cl 0.312 0.165 0.760
Cs has 7 or 8 Cl at 3.25–3.92 Å; Na has 5 or 6 Cl at 2.62–3.23 Å; Li has 4 Cl at 2.36–2.40 Å; Ga has 3 Cl at 2.32–2.45 Å; Cu has 2 Cl at 2.17 Å; Ag has 3 Cl at 2.62–2.66 Å; Ga–Ag contacts of 2.43 Å.
Volume 29.38 Å³/atom. Energy +2.9 meV/atom.
By those neighbours, the Cs polyhedra share corners, edges and faces with one another and form a three-dimensional network; the Na polyhedra share corners and edges with one another and form sheets; no two Li share an anion; no two Ga share an anion; no two Cu share an anion; no two Ag share an anion. All the bonds between cations and anions together form a three-dimensional network.

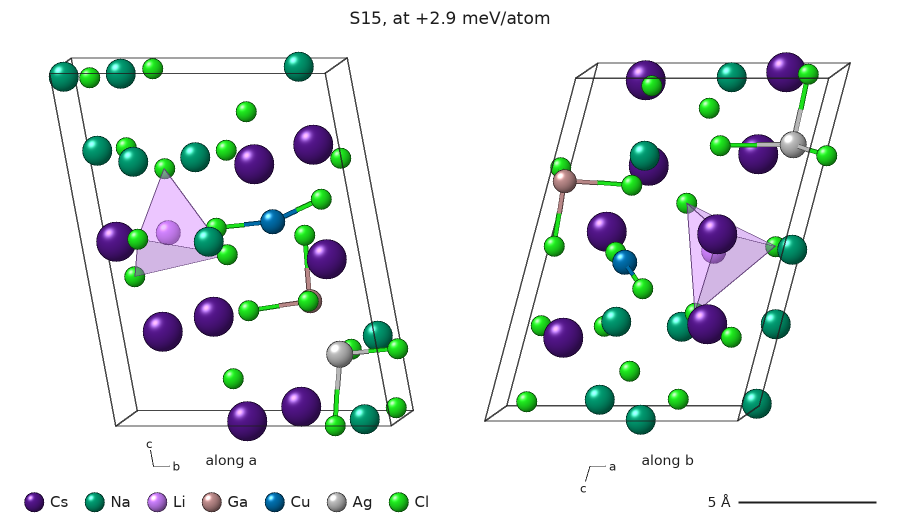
S15, at +2.9 meV/atom, seen along a (left) and along b (right), with its conventional cell outlined. Polyhedra are drawn round Li, and the bonds of Cs and Na are left out.

S227, with 40 atoms in the cell that was calculated:
P1; a 10.012, b 10.045, c 12.320, α 96.3, β 98.0, γ 112.8
Cs 0.637 0.589 0.379
Cs 0.945 0.902 0.626
Cs 0.384 0.841 0.380
Cs 0.696 0.151 0.624
Cs 0.133 0.086 0.383
Cs 0.450 0.397 0.633
Cs 0.881 0.337 0.376
Cs 0.195 0.645 0.620
Na 0.701 0.910 0.156
Na 0.288 0.733 0.006
Na 0.444 0.159 0.144
Na 0.035 0.990 0.997
Na 0.796 0.246 0.001
Na 0.125 0.329 0.847
Na 0.952 0.652 0.146
Na 0.546 0.493 0.992
Li 0.346 0.025 0.842
Ga 0.242 0.379 0.171
Cu 0.883 0.582 0.805
Ag 0.630 0.823 0.842
Cl 0.525 0.989 0.978
Cl 0.010 0.716 0.376
Cl 0.572 0.771 0.628
Cl 0.463 0.664 0.157
Cl 0.095 0.787 0.848
Cl 0.300 0.204 0.945
Cl 0.757 0.965 0.384
Cl 0.329 0.022 0.652
Cl 0.204 0.909 0.149
Cl 0.878 0.084 0.849
Cl 0.076 0.479 0.044
Cl 0.503 0.213 0.377
Cl 0.071 0.274 0.620
Cl 0.946 0.148 0.157
Cl 0.704 0.393 0.851
Cl 0.783 0.756 0.007
Cl 0.256 0.471 0.384
Cl 0.821 0.524 0.607
Cl 0.696 0.401 0.148
Cl 0.371 0.578 0.850
Cs has 8 Cl at 3.35–3.86 Å; Na has 5 or 6 Cl at 2.68–2.99 Å; Li has 4 Cl at 2.32–2.73 Å; Ga has 4 Cl at 2.65–2.93 Å; Cu has 3 Cl at 2.24–2.39 Å; Ag has 5 Cl at 2.57–2.82 Å.
Volume 27.81 Å³/atom. Energy +7.7 meV/atom.
By those neighbours, the Cs polyhedra share corners, edges and faces with one another and form sheets; the Na polyhedra share corners and edges with one another and form sheets; no two Li share an anion; no two Ga share an anion; no two Cu share an anion; no two Ag share an anion. All the bonds between cations and anions together form a three-dimensional network.

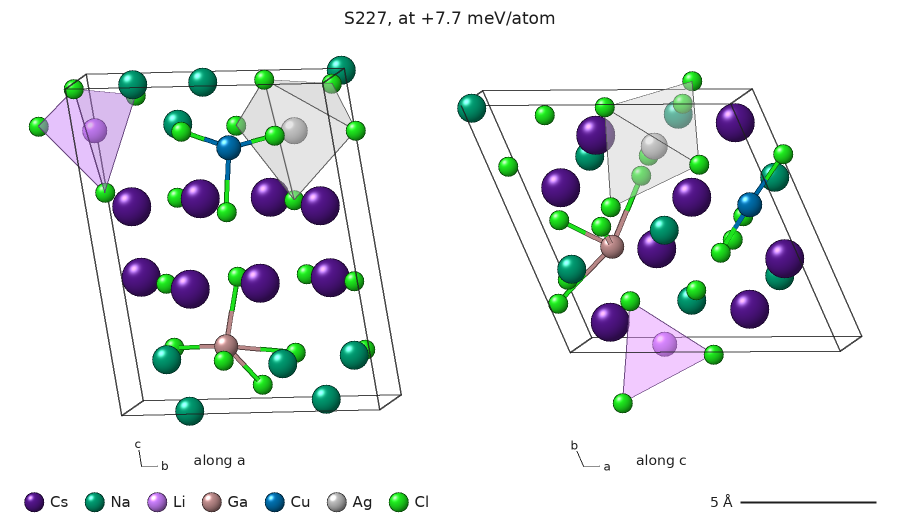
S227, at +7.7 meV/atom, seen along a (left) and along c (right), with its conventional cell outlined. Polyhedra are drawn round Li and Ag, and the bonds of Cs and Na are left out.

S250, with 40 atoms in the cell that was calculated:
P1; a 9.396, b 10.078, c 13.302, α 77.0, β 75.5, γ 86.4
Cs 0.790 0.306 0.339
Cs 0.239 0.676 0.618
Cs 0.247 0.849 0.891
Cs 0.735 0.069 0.074
Cs 0.671 0.527 0.032
Cs 0.292 0.159 0.097
Cs 0.263 0.490 0.324
Cs 0.786 0.511 0.617
Na 0.395 0.267 0.616
Na 0.623 0.933 0.605
Na 0.001 0.907 0.379
Na 0.389 0.057 0.389
Na 0.583 0.741 0.375
Na 0.031 0.110 0.604
Na 0.029 0.319 0.837
Na 0.830 0.849 0.810
Li 0.590 0.167 0.805
Ga 0.950 0.690 0.172
Cu 0.454 0.466 0.849
Ag 0.051 0.535 0.056
Cl 0.570 0.949 0.910
Cl 0.036 0.909 0.152
Cl 0.110 0.159 0.377
Cl 0.688 0.969 0.391
Cl 0.513 0.264 0.231
Cl 0.308 0.825 0.350
Cl 0.691 0.181 0.624
Cl 0.976 0.056 0.826
Cl 0.913 0.853 0.601
Cl 0.333 0.013 0.604
Cl 0.516 0.491 0.477
Cl 0.117 0.367 0.609
Cl 0.995 0.618 0.856
Cl 0.685 0.331 0.867
Cl 0.517 0.681 0.743
Cl 0.342 0.281 0.821
Cl 0.698 0.742 0.177
Cl 0.914 0.641 0.359
Cl 0.970 0.298 0.060
Cl 0.334 0.507 0.018
Cs has 6 or 7 Cl at 3.24–3.98 Å (uncounted ones from 4.03); Na has 4 to 6 Cl at 2.58–3.19 Å (uncounted ones from 3.17); Li has 4 Cl at 2.32–2.51 Å; Ga has 3 Cl at 2.34–2.38 Å; Cu has 4 Cl at 2.32–2.53 Å; Ag has 3 Cl at 2.53–2.78 Å; Ga–Ag contacts of 2.42 Å.
Volume 29.71 Å³/atom. Energy +8.1 meV/atom.
By those neighbours, the Cs polyhedra share corners, edges and faces with one another and form a three-dimensional network; the Na polyhedra share corners and edges with one another and form sheets; no two Li share an anion; no two Ga share an anion; no two Cu share an anion; no two Ag share an anion. All the bonds between cations and anions together form a three-dimensional network.

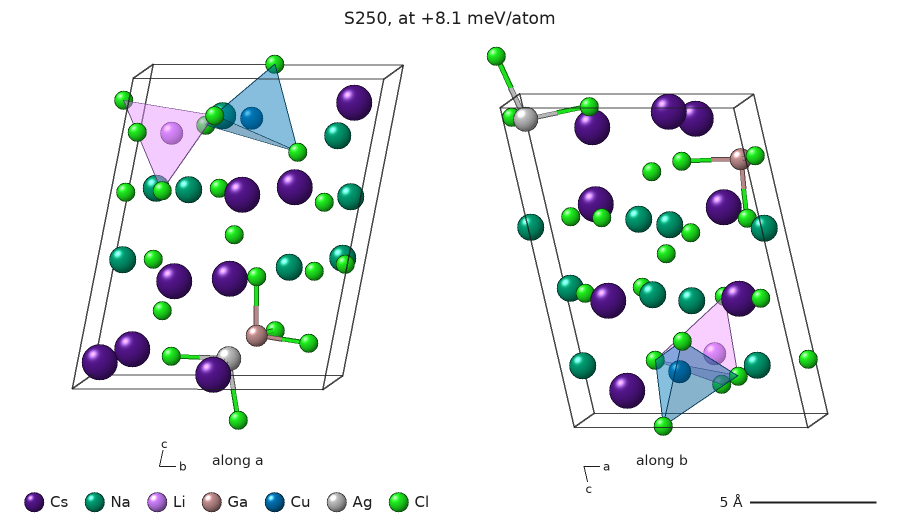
S250, at +8.1 meV/atom, seen along a (left) and along b (right), with its conventional cell outlined. Polyhedra are drawn round Li and Cu, and the bonds of Cs and Na are left out.

S353, with 40 atoms in the cell that was calculated:
P1; a 9.211, b 10.038, c 13.642, α 77.0, β 77.3, γ 89.5
Cs 0.784 0.380 0.039
Cs 0.268 0.342 0.748
Cs 0.238 0.550 0.012
Cs 0.739 0.923 0.505
Cs 0.216 0.742 0.280
Cs 0.772 0.200 0.740
Cs 0.264 0.119 0.468
Cs 0.594 0.467 0.400
Na 0.631 0.596 0.767
Na 0.417 0.124 0.010
Na 0.021 0.973 0.983
Na 0.632 0.817 0.973
Na 0.628 0.985 0.224
Na 0.970 0.551 0.573
Na 0.382 0.931 0.764
Na 0.007 0.774 0.756
Li 0.306 0.698 0.550
Ga 0.949 0.248 0.299
Cu 0.123 0.157 0.188
Ag 0.794 0.705 0.166
Cl 0.925 0.497 0.779
Cl 0.126 0.214 0.013
Cl 0.322 0.689 0.726
Cl 0.514 0.372 0.901
Cl 0.710 0.052 0.011
Cl 0.925 0.720 0.970
Cl 0.953 0.497 0.239
Cl 0.333 0.887 0.976
Cl 0.545 0.619 0.149
Cl 0.691 0.201 0.300
Cl 0.909 0.894 0.218
Cl 0.077 0.810 0.539
Cl 0.348 0.080 0.213
Cl 0.479 0.814 0.403
Cl 0.690 0.564 0.582
Cl 0.909 0.256 0.472
Cl 0.099 0.032 0.765
Cl 0.240 0.486 0.504
Cl 0.503 0.148 0.616
Cl 0.690 0.850 0.770
Cs has 7 or 8 Cl at 3.15–3.98 Å (uncounted ones from 4.07); Na has 4 to 6 Cl at 2.54–3.06 Å (uncounted ones from 3.11); Li has 4 Cl at 2.34–2.46 Å; Ga has 3 Cl at 2.33–2.45 Å; Cu has 2 Cl at 2.28–2.32 Å; Ag has 4 Cl at 2.49–2.68 Å; Ga–Cu contacts of 2.28 Å.
Volume 29.95 Å³/atom. Energy +9.6 meV/atom.
By those neighbours, the Cs polyhedra share corners, edges and faces with one another and form a three-dimensional network; the Na polyhedra share corners and edges with one another and form sheets; no two Li share an anion; no two Ga share an anion; no two Cu share an anion; no two Ag share an anion. All the bonds between cations and anions together form a three-dimensional network.

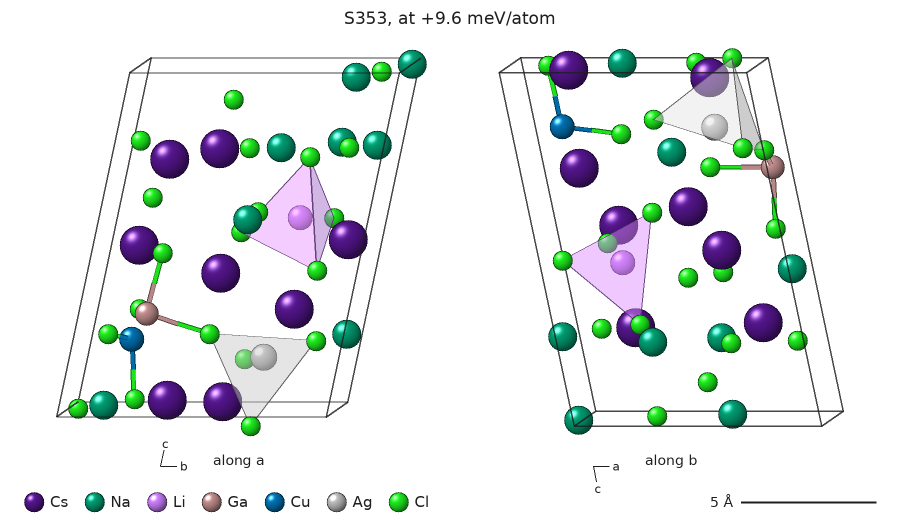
S353, at +9.6 meV/atom, seen along a (left) and along b (right), with its conventional cell outlined. Polyhedra are drawn round Li and Ag, and the bonds of Cs and Na are left out.

S383, with 40 atoms in the cell that was calculated:
P1; a 9.306, b 10.048, c 13.440, α 75.2, β 76.5, γ 87.1
Cs 0.746 0.323 0.043
Cs 0.235 0.330 0.739
Cs 0.724 0.691 0.253
Cs 0.238 0.510 0.018
Cs 0.764 0.965 0.469
Cs 0.294 0.800 0.262
Cs 0.778 0.155 0.754
Cs 0.379 0.295 0.354
Na 0.623 0.576 0.730
Na 0.409 0.102 0.989
Na 0.014 0.934 0.999
Na 0.627 0.765 0.973
Na 0.171 0.014 0.559
Na 0.001 0.532 0.527
Na 0.390 0.901 0.764
Na 0.986 0.722 0.773
Li 0.303 0.718 0.556
Ga 0.988 0.309 0.312
Cu 0.610 0.375 0.537
Ag 0.091 0.161 0.197
Cl 0.902 0.472 0.749
Cl 0.106 0.199 0.994
Cl 0.314 0.662 0.734
Cl 0.509 0.345 0.868
Cl 0.703 0.994 0.014
Cl 0.911 0.669 0.990
Cl 0.051 0.535 0.300
Cl 0.328 0.860 0.975
Cl 0.503 0.559 0.139
Cl 0.730 0.336 0.348
Cl 0.969 0.924 0.226
Cl 0.051 0.789 0.549
Cl 0.379 0.140 0.174
Cl 0.419 0.924 0.454
Cl 0.704 0.575 0.524
Cl 0.004 0.238 0.502
Cl 0.107 0.992 0.764
Cl 0.314 0.532 0.486
Cl 0.510 0.168 0.606
Cl 0.682 0.822 0.758
Cs has 7 or 8 Cl at 3.19–4.10 Å (uncounted ones from 3.87); Na has 4 to 6 Cl at 2.55–3.05 Å; Li has 4 Cl at 2.29–2.44 Å; Ga has 3 Cl at 2.33–2.50 Å; Cu has 2 Cl at 2.18–2.19 Å; Ag has 3 Cl at 2.58–2.63 Å; Ga–Ag contacts of 2.43 Å.
Volume 29.52 Å³/atom. Energy +10.1 meV/atom.
By those neighbours, the Cs polyhedra share corners, edges and faces with one another and form a three-dimensional network; the Na polyhedra share corners and edges with one another and form sheets; no two Li share an anion; no two Ga share an anion; no two Cu share an anion; no two Ag share an anion. All the bonds between cations and anions together form a three-dimensional network.

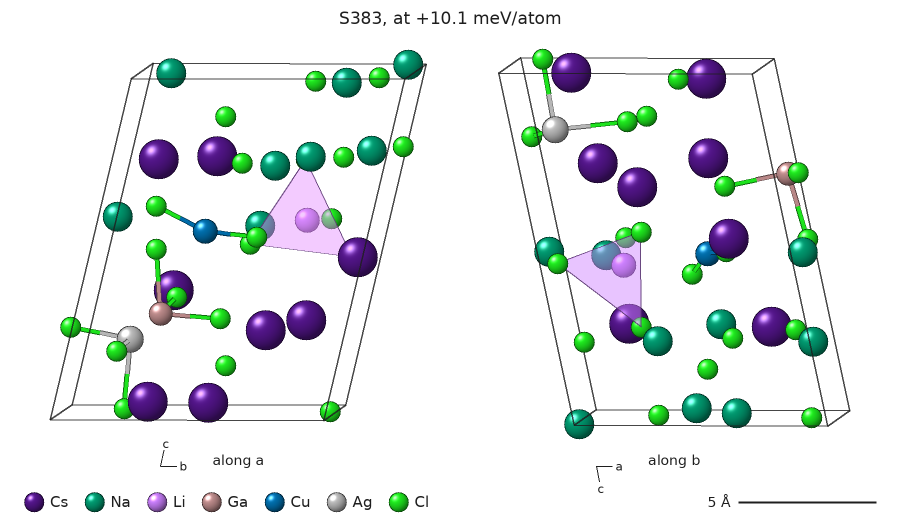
S383, at +10.1 meV/atom, seen along a (left) and along b (right), with its conventional cell outlined. Polyhedra are drawn round Li, and the bonds of Cs and Na are left out.

The lowest state's formation energy from the elements is -1.882 eV per atom. It lies at +73.8 meV/atom against the lowest mixture of the competing phases that were tried. At 0 K in this potential, Cs8Na8LiGaCuAgCl20 is unstable against decomposition into NaCl, CsCl, Cu, Ag, Cs2LiCl3 and CsGaCl4. In this potential, at 100, 200 and 300 K Cs8Na8LiGaCuAgCl20 is unstable, and would split into Ag, Cs2LiCl3, CsCl, CsGaCl4, Cu and NaCl; at 450, 600, 750 and 900 K it is unstable, and would split into Ag, Cs3LiCl4, CsCl, CsGaCl4, Cu and NaCl.
